# Phonon polaritons: Ca3Sc2Cr2S3F18, polymorph F1

The nominal charges in Ca3Sc2Cr2S3F18 are Ca +2, Sc +3, Cr +6, S -2 and F -1.

The state of this polymorph that was run is F1-1.

The modes are from r²SCAN+rVV10 with a Hubbard U of 3.11 eV on Cr, and the response to a field from HSE06, in our DFT code. The log of the vibrations tells of the spins and the U.

Light and a polar vibration of the same frequency mix into a phonon polariton. Its wave vector is k = 2πν√ε(ν), where ε(ν) is ε∞ plus each mode's S/(ν₀² − ν²). The strengths S follow from the Born charges and the modes, and are printed in the log of the infrared spectrum.

With ε∞ of 2.830, 2.351 and 2.438 along x, y and z, and without damping, these give the following. A dash marks a negative permittivity, at which no wave travels. Only the diagonal is used, which is approximate in a crystal of this low symmetry.

| cm⁻¹ | ε xx | ε yy | ε zz | k/2π along x, y, z's fields (cm⁻¹) |
| --- | --- | --- | --- | --- |
| 10.4 | 7.60 | 5.87 | 6.12 | 29 25 26 |
| 20.4 | 7.73 | 5.90 | 6.15 | 57 50 51 |
| 30.4 | 8.02 | 5.96 | 6.21 | 86 74 76 |
| 40.4 | 8.69 | 6.09 | 6.32 | 119 100 102 |
| 50.4 | 10.42 | 6.11 | 6.43 | 163 125 128 |
| 60.4 | -8.54 | 6.12 | 6.38 | – 149 153 |
| 70.4 | 4.58 | 6.23 | 6.52 | 151 176 180 |
| 80.4 | 5.12 | 6.69 | 6.24 | 182 208 201 |
| 90.4 | 6.91 | 5.99 | 2.06 | 238 221 130 |
| 100.4 | 10.48 | 9.00 | 6.77 | 325 301 261 |
| 110.4 | 63.25 | 69.17 | 11.19 | 878 918 369 |
| 120.4 | 6.48 | 8.64 | 7.92 | 307 354 339 |
| 130.4 | 6.38 | 6.62 | 7.28 | 329 335 352 |
| 140.4 | 5.87 | 6.39 | 10.57 | 340 355 456 |
| 150.4 | 0.22 | 1.68 | 5.30 | 71 195 346 |
| 160.4 | 13.70 | 10.49 | 8.77 | 594 520 475 |
| 170.4 | -9.06 | 5.15 | 5.44 | – 387 398 |
| 180.4 | 25.93 | 16.03 | 14.17 | 919 722 679 |
| 190.4 | 18.12 | 7.13 | 10.32 | 810 508 612 |
| 200.4 | 6.53 | 8.58 | 11.22 | 512 587 671 |
| 210.4 | 1.16 | 8.73 | 2.94 | 227 622 360 |
| 220.4 | 5.02 | 6.98 | 9.48 | 494 582 679 |
| 230.4 | 17.62 | -1.13 | 20.41 | 967 – 1041 |
| 240.4 | 7.36 | 3.32 | -5.71 | 652 438 – |
| 250.4 | -3.76 | 4.39 | -2.43 | – 525 – |
| 260.4 | 13.62 | 4.07 | 9.54 | 961 525 804 |
| 270.4 | 8.06 | 5.98 | 1.55 | 768 662 337 |
| 280.4 | 3.55 | -16.25 | -3.27 | 528 – – |
| 290.4 | 4.64 | 7.92 | 0.08 | 625 817 83 |
| 300.4 | 1.84 | 10.74 | 8.64 | 408 985 883 |
| 310.4 | 3.25 | 22.48 | 2.95 | 560 1472 533 |
| 320.4 | 46.17 | 1.38 | -2.70 | 2177 376 – |
| 330.4 | -0.09 | 1.15 | 6.72 | – 355 856 |
| 340.4 | 16.75 | -10.12 | 81.87 | 1393 – 3080 |
| 350.4 | 6.32 | 2.33 | 3.94 | 881 534 695 |
| 360.4 | -4.85 | -23.55 | 4.36 | – – 753 |
| 370.4 | 4.26 | 0.51 | 4.89 | 765 264 819 |
| 380.4 | 2.16 | 3.42 | 0.12 | 559 703 133 |
| 390.4 | 0.68 | -2.56 | 0.40 | 322 – 248 |
| 400.4 | 4.94 | 1.69 | 3.21 | 890 520 717 |
| 410.4 | 12.89 | 4.14 | 5.27 | 1473 835 942 |
| 420.4 | 11.11 | 5.29 | 10.91 | 1401 967 1388 |
| 430.4 | 6.17 | 4.01 | 12.54 | 1069 862 1524 |
| 440.4 | 2.83 | 2.89 | 6.42 | 741 749 1116 |
| 450.4 | -2.63 | 2.68 | -7.31 | – 738 – |
| 460.4 | 4.59 | 3.79 | 3.49 | 986 897 860 |
| 470.4 | -21.25 | -6.78 | -32.37 | – – – |
| 480.4 | 6.76 | 8.82 | -0.24 | 1249 1427 – |
| 490.4 | -18.83 | 4.89 | -10.94 | – 1084 – |
| 500.4 | 0.45 | 5.06 | 11.95 | 335 1126 1729 |
| 510.4 | 0.79 | -0.45 | -2.02 | 455 – – |
| 520.4 | -66.30 | -4.31 | -409.07 | – – – |
| 530.4 | 1.11 | 1.75 | -2.31 | 560 702 – |
| 540.4 | -8.06 | -2.73 | -4.00 | – – – |
| 550.4 | -9.54 | -10.85 | -0.16 | – – – |
| 560.4 | -1.52 | 3.83 | -3.01 | – 1097 – |
| 570.4 | -0.56 | -8.48 | -3.31 | – – – |
| 580.4 | 0.76 | 1.48 | 0.43 | 505 706 379 |
| 590.4 | 2.05 | 6.80 | -4.44 | 845 1539 – |
| 600.4 | 0.25 | -1.49 | 0.22 | 301 – 283 |
| 610.4 | -0.63 | -0.76 | -2.92 | – – – |
| 620.4 | 17.12 | 54.32 | 0.69 | 2567 4572 514 |
| 630.4 | 0.71 | 3.74 | 2.37 | 533 1219 970 |
| 640.4 | 0.87 | -0.93 | -0.05 | 599 – – |
| 650.4 | 1.04 | -0.15 | 0.39 | 664 – 406 |
| 660.4 | 1.17 | 0.20 | 0.60 | 716 294 513 |
| 670.4 | 1.28 | 0.42 | 0.75 | 759 436 582 |
| 680.4 | 1.38 | 0.59 | 0.87 | 798 524 636 |
| 690.4 | 1.46 | 0.73 | 0.97 | 834 589 681 |
| 700.4 | 1.53 | 0.84 | 1.06 | 867 642 721 |
| 710.4 | 1.60 | 0.94 | 1.13 | 898 688 757 |
| 720.4 | 1.66 | 1.02 | 1.20 | 928 728 790 |
| 730.4 | 1.71 | 1.10 | 1.26 | 956 765 821 |
| 740.4 | 1.76 | 1.16 | 1.32 | 983 798 850 |
| 750.4 | 1.81 | 1.22 | 1.37 | 1009 829 877 |
| 760.4 | 1.85 | 1.28 | 1.41 | 1035 859 904 |
| 770.4 | 1.89 | 1.32 | 1.46 | 1060 887 930 |
| 780.4 | 1.93 | 1.37 | 1.50 | 1084 913 954 |
| 790.4 | 1.96 | 1.41 | 1.53 | 1107 939 978 |
| 800.4 | 1.99 | 1.45 | 1.57 | 1130 964 1002 |
| 810.4 | 2.02 | 1.48 | 1.60 | 1153 988 1024 |

Where some of the whole tensor's principal values are negative and others positive the crystal is hyperbolic, and guides light on cones. These are the ranges over which the number of negative values stays the same, leaving out those narrower than 3 cm⁻¹:

| From (cm⁻¹) | To (cm⁻¹) | Signs |
| --- | --- | --- |
| 263 | 266 | one principal value negative |
| 268 | 273 | one principal value negative |
| 286 | 290 | two negative |
| 312 | 319 | one principal value negative |
| 334 | 339 | one principal value negative |
| 342 | 346 | one principal value negative |
| 347 | 351 | one principal value negative |
| 355 | 358 | one principal value negative |
| 364 | 370 | one principal value negative |
| 390 | 394 | one principal value negative |
| 424 | 427 | one principal value negative |
| 448 | 457 | one principal value negative |
| 464 | 467 | one principal value negative |
| 470 | 474 | two negative |
| 476 | 481 | one principal value negative |
| 486 | 489 | one principal value negative |
| 493 | 501 | one principal value negative |
| 504 | 510 | two negative |
| 510 | 514 | one principal value negative |
| 522 | 525 | two negative |
| 526 | 532 | two negative |
| 532 | 535 | one principal value negative |
| 538 | 549 | two negative |
| 550 | 553 | two negative |
| 554 | 557 | one principal value negative |
| 557 | 566 | two negative |
| 566 | 570 | all three negative |
| 570 | 575 | all three negative |
| 576 | 583 | one principal value negative |
| 585 | 590 | one principal value negative |
| 591 | 596 | all three negative |
| 598 | 609 | one principal value negative |
| 609 | 616 | two negative |
| 616 | 620 | one principal value negative |
| 621 | 632 | one principal value negative |
| 634 | 655 | one principal value negative |

A flat face binds a surface polariton near where ε rises through −1, and a small sphere resonates where it rises through −2. Taking each axis as if it were isotropic, and leaving out crossings that lie within 1 cm⁻¹ of a mode with strength along that axis:

| Axis | ε = −1 (cm⁻¹) | ε = −2 (cm⁻¹) |
| --- | --- | --- |
| x | 61, 210, 251, 278, 322, 330, 335, 379, 414, 439, 451, 474, 486, 506, 524, 529, 545, 563, 568, 587, 593, 610 | 61, 210, 251, 278, 330, 335, 357, 379, 414, 422, 439, 451, 473, 486, 499, 505, 524, 528, 544, 558, 586 |
| y | 166, 220, 257, 306, 329, 345, 369, 388, 391, 426, 438, 445, 458, 465, 472, 486, 510, 528, 541, 553, 576, 589, 603, 610, 623, 640 | 306, 327, 344, 367, 388, 391, 425, 438, 444, 465, 472, 486, 508, 528, 541, 553, 575, 588, 598, 622, 636 |
| z | 241, 251, 270, 278, 290, 336, 342, 363, 380, 388, 425, 438, 454, 474, 480, 486, 511, 532, 537, 547, 564, 569, 572, 586, 594, 613, 635 | 241, 251, 269, 289, 336, 342, 357, 363, 379, 388, 438, 453, 473, 479, 486, 510, 531, 544, 562, 567, 592, 611, 634 |

With a break of under 0.5 cm⁻¹ taken as none, the widest band in which ε is under −1 is 549.0–563.0 cm⁻¹ along x, 590.8–603.1 cm⁻¹ along y and 537.8–546.6 cm⁻¹ along z. Such a band can end within 1 cm⁻¹ of a mode, and so at a crossing that the table leaves out.

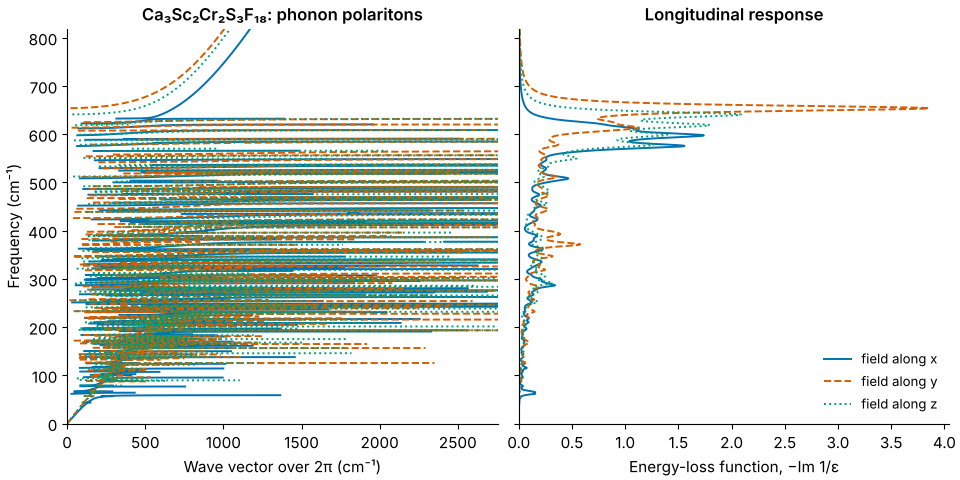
Left: the dispersion of light in polymorph F1 of Ca3Sc2Cr2S3F18, without damping, for a field along each Cartesian axis. No wave travels where a curve is missing. Right: the energy-loss function with the assumed widths, which peaks at the longitudinal frequencies.

The widest ranges over which it is hyperbolic without a break, on a grid with steps of 0.14 cm⁻¹, are 596–655, 442–460 and 550–566 cm⁻¹.
